# Work function: Fr5Hg, polymorph S95

The slabs' levels are VASP's, in r²SCAN+rVV10.

Fr5Hg is treated as an alloy, with no charges.

## Set-up

The slabs are cut from polymorph S95, as DFT relaxed it. The slabs are those of the surface energies, with the same indices.

As it is calculated here, without spin or U, the crystal is a metal, so it has a work function and no band edges. That is the energy from the Fermi level to the vacuum just outside a face.

## The (1 1 −6) face

The slab has 72 atoms in 3 repeats of the crystal, and as cut is 9.2 Å thick. No thicker one was run in DFT.

This is VASP's electrostatic energy of an electron, averaged over planes, on the slab's own zero. Each pair is a height above the slab's middle in Å and the energy in eV.

```
−12.46 1.552; −11.96 1.553; −11.46 1.553; −10.96 1.552; −10.46 1.552; −9.96 1.550; −9.46 1.545; −8.96 1.534; −8.46 1.512; −7.96 1.468; −7.46 1.382; −6.96 1.217; −6.46 0.883; −5.96 0.097; −5.46 −1.389; −4.96 −3.048; −4.46 −3.840; −3.96 −3.125; −3.46 −1.770; −2.96 −0.659; −2.46 0.319; −1.96 0.713; −1.46 −0.063; −0.96 −1.913; −0.46 −3.652; 0.04 −4.044; 0.54 −3.075; 1.04 −1.374; 1.54 0.252; 2.04 0.906; 2.54 0.486; 3.04 −0.894; 3.54 −2.475; 4.04 −3.715; 4.54 −3.932; 5.04 −2.673; 5.54 −0.911; 6.04 0.403; 6.54 1.022; 7.04 1.289; 7.54 1.422; 8.04 1.492; 8.54 1.527; 9.04 1.544; 9.54 1.552; 10.04 1.556; 10.54 1.557; 11.04 1.558; 11.54 1.558; 12.04 1.558; 12.54 1.558
```

The vacuum level, read 1.5 Å from the cell's edge, is 1.553 eV below the slab and 1.558 above it. It changes by 0.001 eV over the next 0.7 Å inward.

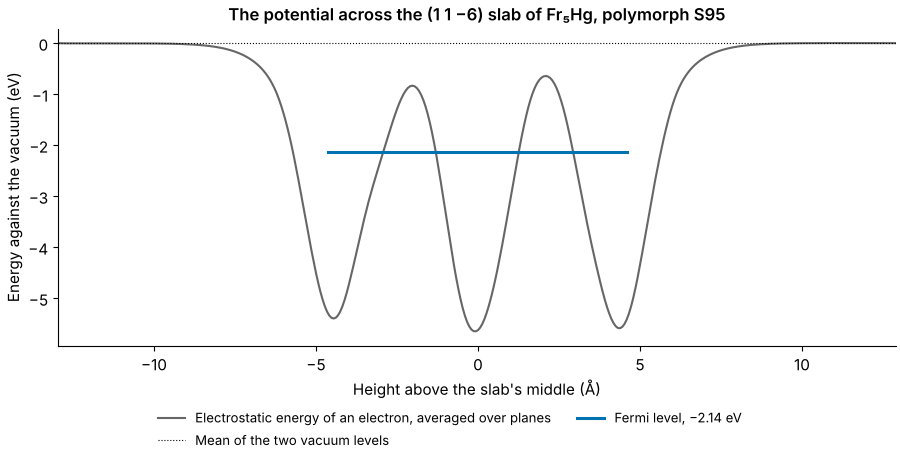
The potential across the (1 1 −6) slab in r²SCAN+rVV10, with its Fermi level.

At each point of the relaxation the driver returned the mean vacuum level and the Fermi level, in eV.

| Point | Vacuum | Fermi level | Difference |
| --- | --- | --- | --- |
| 1 | 1.559 | −0.578 | 2.137 |
| 2 | 1.555 | −0.582 | 2.137 |

```
 E-fermi :  -0.5817     XC(G=0):  -3.4373     alpha+bet : -1.8810
```

The slab's Fermi level is −0.582 eV, so its work function is 2.13 and 2.14 eV below and above.

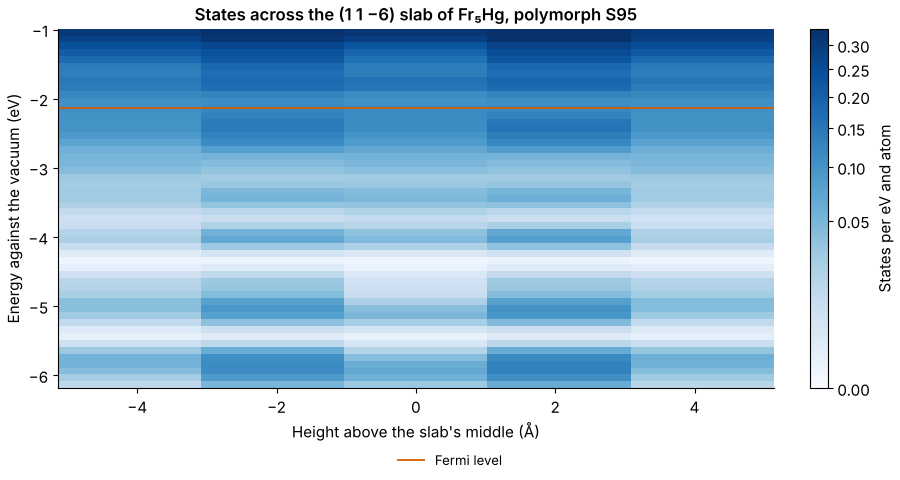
The density of states in slices across the (1 1 −6) slab in r²SCAN+rVV10, counting only what lies within the atoms' spheres, with each atom shared between its two nearest slices. It comes from a 3×1×1 mesh with each level broadened by a Gaussian of 0.1 eV, so edges are blurred and a wide band can show false dips. The colour scale is stretched at its low end, so that faint states show.

## The (0 1 −2) face

The slab has 48 atoms in 2 repeats of the crystal, and as cut is 17.9 Å thick. No thicker one was run in DFT.

This is VASP's electrostatic energy of an electron, averaged over planes, on the slab's own zero. Each pair is a height above the slab's middle in Å and the energy in eV.

```
−16.79 1.651; −16.29 1.651; −15.79 1.651; −15.29 1.651; −14.79 1.650; −14.29 1.647; −13.79 1.640; −13.29 1.625; −12.79 1.595; −12.29 1.535; −11.79 1.422; −11.29 1.185; −10.79 0.644; −10.29 −0.198; −9.79 −0.915; −9.29 −1.128; −8.79 −0.799; −8.29 −0.333; −7.79 0.089; −7.29 0.405; −6.79 0.345; −6.29 −0.608; −5.79 −2.367; −5.29 −3.720; −4.79 −3.599; −4.29 −2.615; −3.79 −1.629; −3.29 −0.380; −2.79 0.615; −2.29 0.664; −1.79 −0.428; −1.29 −2.196; −0.79 −3.339; −0.29 −3.486; 0.21 −3.085; 0.71 −1.910; 1.21 −0.323; 1.71 0.640; 2.21 0.492; 2.71 −0.674; 3.21 −2.138; 3.71 −3.096; 4.21 −3.385; 4.71 −2.668; 5.21 −1.073; 5.71 0.102; 6.21 −0.003; 6.71 −0.807; 7.21 −1.505; 7.71 −1.743; 8.21 −1.138; 8.71 −0.026; 9.21 0.877; 9.71 1.367; 10.21 1.563; 10.71 1.658; 11.21 1.707; 11.71 1.731; 12.21 1.744; 12.71 1.750; 13.21 1.753; 13.71 1.754; 14.21 1.755; 14.71 1.755; 15.21 1.755; 15.71 1.756; 16.21 1.756; 16.71 1.756
```

The vacuum level, read 1.5 Å from the cell's edge, is 1.651 eV below the slab and 1.756 above it. It changes by 0.001 eV over the next 0.7 Å inward.

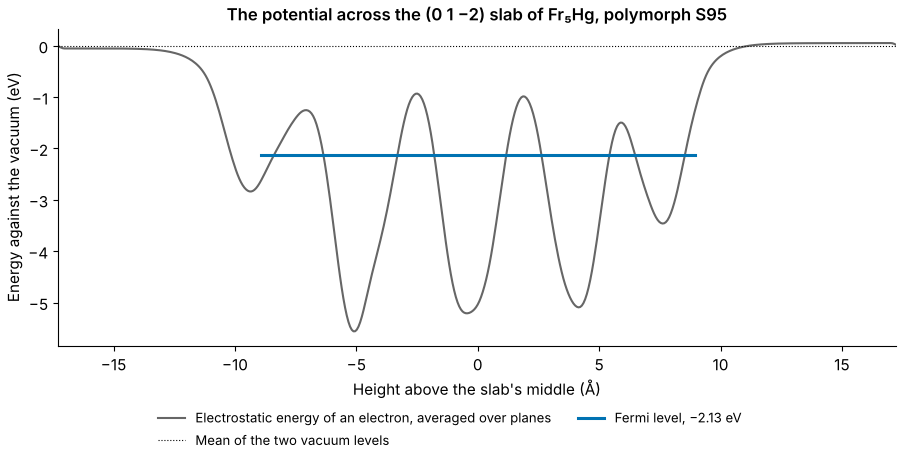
The potential across the (0 1 −2) slab in r²SCAN+rVV10, with its Fermi level.

At each point of the relaxation the driver returned the mean vacuum level and the Fermi level, in eV.

| Point | Vacuum | Fermi level | Difference |
| --- | --- | --- | --- |
| 1 | 1.709 | −0.433 | 2.142 |
| 2 | 1.700 | −0.429 | 2.129 |
| 3 | 1.704 | −0.431 | 2.135 |

```
 E-fermi :  -0.4305     XC(G=0):  -3.5760     alpha+bet : -2.0864
```

The slab's Fermi level is −0.431 eV, so its work function is 2.08 and 2.19 eV below and above.

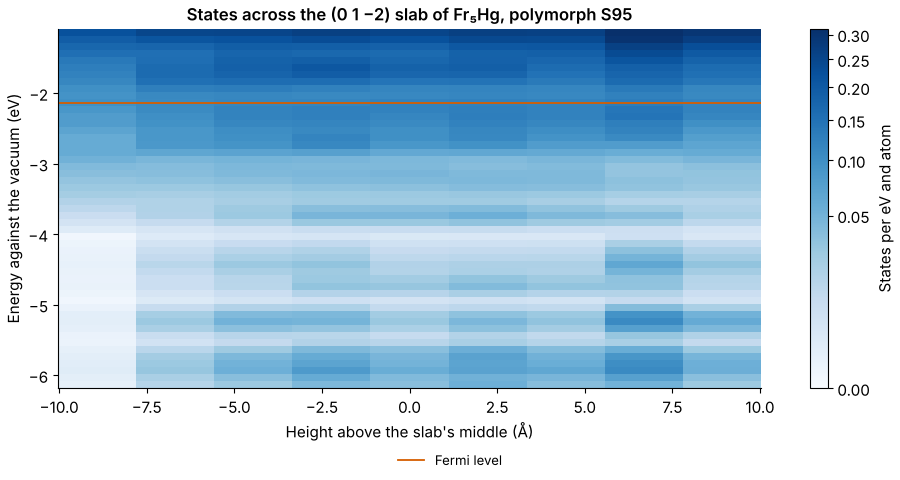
The density of states in slices across the (0 1 −2) slab in r²SCAN+rVV10, counting only what lies within the atoms' spheres, with each atom shared between its two nearest slices. It comes from a 7×1×1 mesh with each level broadened by a Gaussian of 0.1 eV, so edges are blurred and a wide band can show false dips. The colour scale is stretched at its low end, so that faint states show.

To test the mesh, the starting geometry of (0 1 −2) is run on 7×1×1 and on 9×2×1. The Fermi level and the planar averages, on each in turn:

```
 E-fermi :  -0.4327     XC(G=0):  -3.6329     alpha+bet : -2.0864

−15.79 1.648; −14.29 1.639; −12.79 1.550; −11.29 0.801; −9.79 −0.986; −8.29 −0.021; −6.79 −0.027; −5.29 −3.712; −3.79 −1.096; −2.29 0.691; −0.79 −3.372; 0.71 −1.928; 2.21 0.662; 3.71 −2.333; 5.21 −1.857; 6.71 −0.676; 8.21 −1.088; 9.71 1.097; 11.21 1.688; 12.71 1.759; 14.21 1.768; 15.71 1.770

 E-fermi :  -0.4302     XC(G=0):  -3.6332     alpha+bet : -2.0864

−15.79 1.657; −14.29 1.648; −12.79 1.559; −11.29 0.809; −9.79 −0.981; −8.29 −0.021; −6.79 −0.032; −5.29 −3.716; −3.79 −1.103; −2.29 0.682; −0.79 −3.376; 0.71 −1.931; 2.21 0.656; 3.71 −2.339; 5.21 −1.857; 6.71 −0.671; 8.21 −1.084; 9.71 1.097; 11.21 1.686; 12.71 1.756; 14.21 1.765; 15.71 1.767
```

The work function is 1.709 − (−0.433) = 2.142 eV on the first, and 1.712 − (−0.430) = 2.142 on the second.

## Result and limits

In r²SCAN+rVV10 the work function is 2.13 and 2.14 eV on the two sides of (1 1 −6) and 2.08 and 2.19 eV on the two sides of (0 1 −2). On (0 1 −2) a finer mesh changes it by 0.00 eV. Where a face was relaxed in DFT, its error bar adds that to its last step's change in quadrature, and leaves out the slab's thickness and the functional. The faces are clean and in vacuum. Water, adsorbates or another termination add dipoles, which would move these levels. Spin–orbit coupling is left out.
